# Phonon polaritons: Na13Li5Cu4Ag2Cl24, polymorph F3

The nominal charges in Na13Li5Cu4Ag2Cl24 are Na +1, Li +1, Cu +1, Ag +1 and Cl -1.

The state of this polymorph that was run is F3-3.

The modes are from r²SCAN+rVV10, and the response to a field from r²SCAN, in our DFT code.

Light and a polar vibration of the same frequency mix into a phonon polariton. Its wave vector is k = 2πν√ε(ν), where ε(ν) is ε∞ plus each mode's S/(ν₀² − ν²). The strengths S follow from the Born charges and the modes, and are printed in the log of the infrared spectrum.

With ε∞ of 2.927, 2.905 and 2.916 along x, y and z, and without damping, these give the following. A dash marks a negative permittivity, at which no wave travels. Only the diagonal is used, which is approximate in a crystal of this low symmetry.

| cm⁻¹ | ε xx | ε yy | ε zz | k/2π along x, y, z's fields (cm⁻¹) |
| --- | --- | --- | --- | --- |
| 5.4 | 9.23 | 10.11 | 11.36 | 16 17 18 |
| 10.4 | 9.33 | 10.29 | 11.63 | 32 33 35 |
| 15.4 | 9.53 | 10.64 | 12.18 | 48 50 54 |
| 20.4 | 9.86 | 11.26 | 13.24 | 64 68 74 |
| 25.4 | 10.47 | 12.55 | 15.96 | 82 90 101 |
| 30.4 | 13.53 | 21.52 | 52.72 | 112 141 221 |
| 35.4 | 13.85 | 21.50 | 7.28 | 132 164 96 |
| 40.4 | 8.05 | -19.89 | 13.46 | 115 – 148 |
| 45.4 | 6.88 | 44.60 | 113.46 | 119 303 484 |
| 50.4 | -50.91 | -21.90 | -20.44 | – – – |
| 55.4 | 18.62 | 4.83 | 73.79 | 239 122 476 |
| 60.4 | 4.72 | 7.60 | 7.40 | 131 167 164 |
| 65.4 | 7.15 | 2.72 | 3.94 | 175 108 130 |
| 70.4 | 6.44 | 6.77 | 5.38 | 179 183 163 |
| 75.4 | 8.47 | 5.11 | -0.27 | 219 170 – |
| 80.4 | 6.85 | 7.49 | 4.78 | 210 220 176 |
| 85.4 | 12.43 | 9.64 | 6.70 | 301 265 221 |
| 90.4 | 35.46 | 10.31 | 20.81 | 538 290 412 |
| 95.4 | 8.78 | 32.98 | 25.06 | 283 548 478 |
| 100.4 | 9.66 | 8.17 | 6.89 | 312 287 264 |
| 105.4 | -0.88 | 2.55 | 9.24 | – 168 320 |
| 110.4 | 192.70 | 26.54 | 43.69 | 1533 569 730 |
| 115.4 | 1.02 | 11.78 | -2.40 | 117 396 – |
| 120.4 | 6.66 | 9.24 | 8.79 | 311 366 357 |
| 125.4 | 9.04 | 8.27 | 19.56 | 377 361 555 |
| 130.4 | 8.62 | -10.58 | 9.67 | 383 – 405 |
| 135.4 | 5.56 | -4.33 | 5.01 | 319 – 303 |
| 140.4 | 24.94 | 9.25 | 12.12 | 701 427 489 |
| 145.4 | 5.11 | -13.08 | -25.37 | 329 – – |
| 150.4 | 9.39 | -5.23 | 6.75 | 461 – 391 |
| 155.4 | 18.55 | 11.18 | 19.84 | 669 520 692 |
| 160.4 | 9.31 | 7.77 | 1.09 | 489 447 168 |
| 165.4 | 3.68 | 15.64 | -4.43 | 317 654 – |
| 170.4 | 11.35 | 19.30 | -7.32 | 574 749 – |
| 175.4 | -1.56 | -14.68 | 11.86 | – – 604 |
| 180.4 | 789.30 | 207.70 | 498.69 | 5068 2600 4029 |
| 185.4 | -2.19 | -28.18 | -1.46 | – – – |
| 190.4 | 42.89 | 7.86 | 3.02 | 1247 534 331 |
| 195.4 | -5.65 | -29.93 | 7.69 | – – 542 |
| 200.4 | -1.36 | 5.17 | 9.27 | – 456 610 |
| 205.4 | 7.38 | 49.79 | -4.11 | 558 1449 – |
| 210.4 | 15.79 | 5.33 | 5.68 | 836 486 501 |
| 215.4 | 1.51 | -9.86 | -0.50 | 265 – – |
| 220.4 | 16.60 | 384.87 | 201.80 | 898 4324 3131 |
| 225.4 | -141.43 | -24.05 | -63.48 | – – – |
| 230.4 | 26.83 | 3.59 | -2.47 | 1193 437 – |
| 235.4 | -5.49 | 10.08 | 0.35 | – 747 139 |
| 240.4 | -0.80 | -0.34 | 2.86 | – – 406 |
| 245.4 | -8.48 | -3.63 | 12.14 | – – 855 |
| 250.4 | -8.40 | -3.36 | -5.54 | – – – |
| 255.4 | -2.81 | -0.46 | 0.12 | – – 90 |
| 260.4 | -1.16 | 0.55 | 1.94 | – 193 363 |
| 265.4 | 4.12 | 2.60 | 8.59 | 539 428 778 |
| 270.4 | -0.32 | 2.29 | 9.19 | – 409 820 |
| 275.4 | -1.66 | 2.87 | -8.52 | – 466 – |
| 280.4 | 0.06 | 2.11 | -2.17 | 68 407 – |
| 285.4 | 12.32 | 39.66 | 0.36 | 1002 1797 172 |
| 290.4 | -0.79 | 0.58 | 0.47 | – 221 199 |
| 295.4 | -0.54 | -6.67 | -0.76 | – – – |
| 300.4 | 0.67 | -0.47 | 1.62 | 246 – 383 |
| 305.4 | -11.16 | -3.03 | -33.85 | – – – |
| 310.4 | 1.02 | 1.93 | -0.47 | 313 431 – |
| 315.4 | -1.96 | 0.32 | 0.50 | – 177 224 |
| 320.4 | 0.36 | -6.78 | 0.79 | 193 – 284 |
| 325.4 | -16.88 | -60.80 | -55.96 | – – – |
| 330.4 | 0.24 | -1.32 | -0.61 | 161 – – |
| 335.4 | 0.60 | -0.27 | 0.19 | 261 – 146 |
| 340.4 | 0.81 | 0.20 | 0.54 | 306 152 251 |
| 345.4 | 0.96 | 0.50 | 0.77 | 338 243 303 |
| 350.4 | 1.08 | 0.71 | 0.94 | 364 296 339 |
| 355.4 | 1.18 | 0.88 | 1.07 | 387 333 368 |
| 360.4 | 1.27 | 1.02 | 1.18 | 407 364 392 |
| 365.4 | 1.35 | 1.13 | 1.28 | 425 389 413 |
| 370.4 | 1.43 | 1.23 | 1.36 | 443 412 432 |
| 375.4 | 1.49 | 1.32 | 1.44 | 459 432 450 |
| 380.4 | 1.55 | 1.40 | 1.51 | 474 450 467 |
| 385.4 | 1.61 | 1.47 | 1.57 | 489 468 483 |
| 390.4 | 1.66 | 1.54 | 1.62 | 503 484 498 |
| 395.4 | 1.71 | 1.60 | 1.68 | 517 499 512 |
| 400.4 | 1.75 | 1.65 | 1.72 | 530 514 526 |
| 405.4 | 1.80 | 1.70 | 1.77 | 543 528 539 |
| 410.4 | 1.83 | 1.74 | 1.81 | 556 542 552 |
| 415.4 | 1.87 | 1.79 | 1.85 | 568 555 565 |
| 420.4 | 1.91 | 1.83 | 1.89 | 580 568 577 |
| 425.4 | 1.94 | 1.87 | 1.92 | 592 581 589 |

Where some of the whole tensor's principal values are negative and others positive the crystal is hyperbolic, and guides light on cones. These are the ranges over which the number of negative values stays the same, leaving out those narrower than 3 cm⁻¹:

| From (cm⁻¹) | To (cm⁻¹) | Signs |
| --- | --- | --- |
| 31 | 35 | one principal value negative |
| 40 | 43 | one principal value negative |
| 192 | 195 | one principal value negative |
| 237 | 241 | two negative |
| 250 | 262 | two negative |
| 262 | 266 | one principal value negative |
| 266 | 272 | one principal value negative |
| 274 | 277 | two negative |
| 278 | 283 | two negative |
| 288 | 293 | two negative |
| 294 | 302 | one principal value negative |
| 305 | 314 | one principal value negative |
| 315 | 320 | one principal value negative |
| 320 | 325 | one principal value negative |
| 327 | 343 | one principal value negative |

A flat face binds a surface polariton near where ε rises through −1, and a small sphere resonates where it rises through −2. Taking each axis as if it were isotropic, and leaving out crossings that lie within 1 cm⁻¹ of a mode with strength along that axis:

| Axis | ε = −1 (cm⁻¹) | ε = −2 (cm⁻¹) |
| --- | --- | --- |
| x | 58, 175, 240, 261, 270, 290, 307, 316, 327 | 58, 175, 240, 258, 269, 275, 288, 315 |
| y | 41, 136, 189, 199, 224, 240, 248, 253, 279, 289, 299, 322, 331 | 41, 44, 136, 189, 199, 224, 235, 240, 247, 251, 289, 298, 321, 329 |
| z | 33, 169, 172, 209, 248, 253, 283, 295, 309, 329 | 33, 169, 209, 248, 252, 281, 308, 328 |

With a break of under 0.5 cm⁻¹ taken as none, the widest band in which ε is under −1 is 249.7–260.9 cm⁻¹ along x, 242.2–248.4 cm⁻¹ along y and 222.2–234.1 cm⁻¹ along z. Such a band can end within 1 cm⁻¹ of a mode, and so at a crossing that the table leaves out.

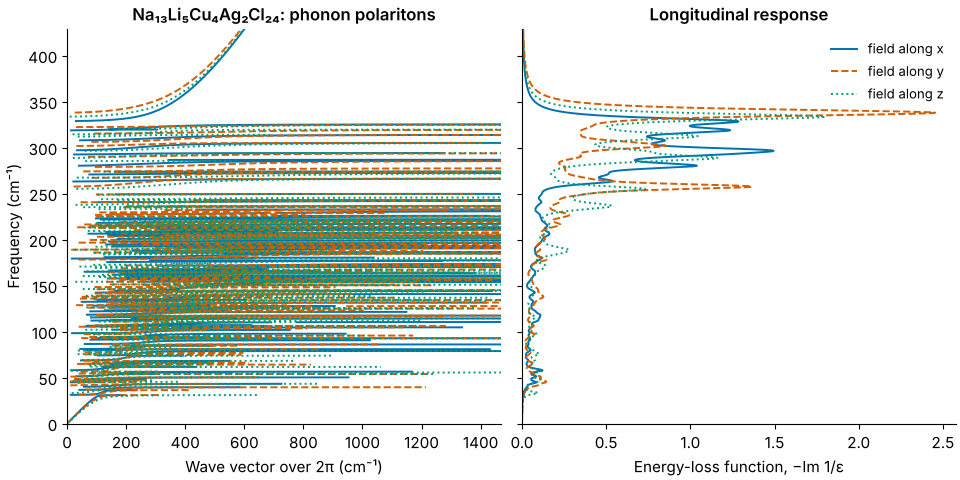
Left: the dispersion of light in polymorph F3 of Na13Li5Cu4Ag2Cl24, without damping, for a field along each Cartesian axis. No wave travels where a curve is missing. Right: the energy-loss function with the assumed widths, which peaks at the longitudinal frequencies.

The widest ranges over which it is hyperbolic without a break, on a grid with steps of 0.07 cm⁻¹, are 305–343, 248–266 and 288–302 cm⁻¹.
